# Band edges against the vacuum: TaTlRuO5, polymorph S9

The nominal charges in TaTlRuO5 are Ta +5, Tl +1, Ru +4 and O -2.

## Set-up

The slabs are cut from polymorph S9, as DFT relaxed it. Some spins start up and the others down, as in the lowest order that fits the crystal's cell. No other order or filling of the orbitals was tried in the slabs. U is 2.3 eV on Ru, as calculated for this crystal. The crystal's cell and atoms were relaxed without U, and are kept. The slabs are those of the surface energies, with the same indices.

A crystal's levels have no zero of their own, so a slab ties them to the vacuum. A thin slab's own levels are moved by its faces and by confinement, so the crystal's edges are carried into it instead, by the potential at the cores of the atoms in its middle. The ionisation energy runs from the valence top to the vacuum, and the electron affinity from the conduction bottom. Both depend on the face, through its dipole.

## The crystal

In r²SCAN+rVV10+U on a 5×3×1 mesh, VASP printed the potential at each atom's core, and the levels at the k-points of the two edges:

```
 average (electrostatic) potential at core
       1-117.3427       2-117.3427       3-117.8062       4-118.0676       5-117.9187
       6-117.3427       7-117.6749       8-118.0676       9-117.8062      10-117.9187
      11-117.6749      12-117.6749      13-118.0676      14-117.8062      15-117.9187
      16-117.6749      17-117.3427      18-117.8062      19-118.0676      20-117.9187
      21 -98.9214      22 -98.9214      23 -98.9214      24 -98.9214      25 -95.1597
      26 -95.1597      27 -95.1597      28 -95.1597      29 -51.4311      30 -51.4311
      31 -51.4311      32 -51.4311

 spin component 1
 k-point     6 :       0.4000    0.3333    0.0000
  band No.  band energies     occupation 
    146       5.5443      1.00000
    147       5.7544      1.00000
    148       6.1942      1.00000
    149       7.4161      0.00000
    150       7.4943      0.00000
    151       7.8452      0.00000

 spin component 1
 k-point     3 :       0.4000    0.0000    0.0000
  band No.  band energies     occupation 
    146       5.6128      1.00000
    147       5.7308      1.00000
    148       5.9043      1.00000
    149       7.1032      0.00000
    150       7.1068      0.00000
    151       7.9525      0.00000
```

The highest filled level is 6.194 eV and the lowest empty one 7.103, on the crystal's own zero. The gap on this mesh is 0.909 eV.

## The (001) face

The slab has 32 atoms in 1 repeat of the crystal, and as cut is 15.0 Å thick. No thicker one was run in DFT.

This is VASP's electrostatic energy of an electron, averaged over planes, on the slab's own zero. Each pair is a height above the slab's middle in Å and the energy in eV.

```
−14.47 6.463; −13.97 6.463; −13.47 6.462; −12.97 6.461; −12.47 6.460; −11.97 6.459; −11.47 6.458; −10.97 6.456; −10.47 6.454; −9.97 6.448; −9.47 6.421; −8.97 6.289; −8.47 5.640; −7.97 2.463; −7.47 −9.130; −6.97 −10.654; −6.47 −5.267; −5.97 0.845; −5.47 −2.895; −4.97 −6.353; −4.47 −9.035; −3.97 −10.325; −3.47 −6.689; −2.97 −4.724; −2.47 0.400; −1.97 −3.410; −1.47 −10.222; −0.97 −11.201; −0.47 −1.642; 0.03 3.256; 0.53 −2.656; 1.03 −11.643; 1.53 −9.591; 2.03 −2.708; 2.53 0.051; 3.03 −4.999; 3.53 −7.146; 4.03 −10.482; 4.53 −8.662; 5.03 −6.355; 5.53 −2.140; 6.03 0.397; 6.53 −5.854; 7.03 −11.244; 7.53 −7.870; 8.03 3.015; 8.53 5.773; 9.03 6.321; 9.53 6.431; 10.03 6.454; 10.53 6.458; 11.03 6.459; 11.53 6.460; 12.03 6.461; 12.53 6.462; 13.03 6.462; 13.53 6.463; 14.03 6.463; 14.53 6.463
```

The vacuum level, read 1.5 Å from the cell's edge, is 6.462 eV. It changes by 0.001 eV over the next 0.7 Å inward.

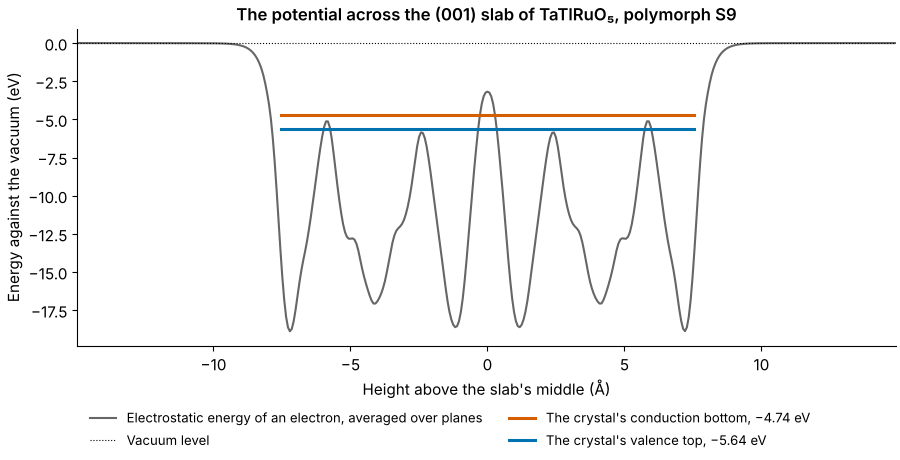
The potential across the (001) slab in r²SCAN+rVV10+U, with the crystal's band edges placed on it.

VASP printed the potential at each atom's core, and the levels at the k-points of the slab's highest filled one and its lowest empty one:

```
 average (electrostatic) potential at core
       1-122.0302       2-122.0161       3-123.3601       4-123.4606       5-123.1590
       6-123.2027       7-123.0885       8-123.5345       9-123.0431      10-122.7299
      11-122.7299      12-123.0427      13-123.5338      14-123.0890      15-123.2037
      16-123.1517      17-123.4547      18-123.3547      19-122.0097      20-122.0227
      21-104.2229      22-104.3877      23-104.3844      24-104.2202      25-100.3432
      26-100.5402      27-100.5397      28-100.3365      29 -56.7302      30 -56.7996
      31 -56.8010      32 -56.7212

 spin component 2
 k-point     8 :       0.4286    0.3333    0.0000
  band No.  band energies     occupation 
    146       0.1615      1.00000
    147       0.4580      1.00000
    148       0.7181      1.00000
    149       2.0126      0.00000
    150       2.1458      0.00000
    151       2.3914      0.00000

 spin component 1
 k-point     4 :       0.4286    0.0000    0.0000
  band No.  band energies     occupation 
    146       0.1418      1.00000
    147       0.4096      1.00000
    148       0.5598      1.00000
    149       1.6641      0.00000
    150       1.7980      0.00000
    151       2.5474      0.00000
```

The potential at each atom's core, in eV, is compared with that at the same site of the crystal. The atoms marked as inner give the shift between the two zeros, and the others show how far the face's influence reaches.

| Atom | Height (Å) | In the slab | In the crystal | Shift | Inner |
| --- | --- | --- | --- | --- | --- |
| O 1 | −7.36 | −122.030 | −117.343 | −4.688 |  |
| O 2 | −7.31 | −122.016 | −117.675 | −4.341 |  |
| Tl 29 | −7.08 | −56.730 | −51.431 | −5.299 |  |
| Ta 25 | −6.79 | −100.343 | −95.160 | −5.183 |  |
| O 3 | −5.32 | −123.360 | −118.068 | −5.293 |  |
| O 4 | −5.27 | −123.461 | −117.806 | −5.654 |  |
| O 5 | −4.85 | −123.159 | −117.919 | −5.240 |  |
| Ru 21 | −4.15 | −104.223 | −98.921 | −5.301 |  |
| Ru 22 | −4.11 | −104.388 | −98.921 | −5.466 |  |
| O 6 | −3.46 | −123.203 | −117.919 | −5.284 |  |
| O 7 | −3.02 | −123.088 | −117.806 | −5.282 | yes |
| O 8 | −2.87 | −123.534 | −118.068 | −5.467 | yes |
| Tl 30 | −1.42 | −56.800 | −51.431 | −5.368 | yes |
| Ta 26 | −1.38 | −100.540 | −95.160 | −5.380 | yes |
| O 9 | −1.16 | −123.043 | −117.675 | −5.368 | yes |
| O 10 | −0.73 | −122.730 | −117.343 | −5.387 | yes |
| O 11 | 0.73 | −122.730 | −117.343 | −5.387 | yes |
| O 12 | 1.16 | −123.043 | −117.675 | −5.368 | yes |
| Ta 27 | 1.38 | −100.540 | −95.160 | −5.380 | yes |
| Tl 31 | 1.42 | −56.801 | −51.431 | −5.370 | yes |
| O 13 | 2.87 | −123.534 | −118.068 | −5.466 | yes |
| O 14 | 3.02 | −123.089 | −117.806 | −5.283 | yes |
| O 15 | 3.46 | −123.204 | −117.919 | −5.285 |  |
| Ru 23 | 4.11 | −104.384 | −98.921 | −5.463 |  |
| Ru 24 | 4.15 | −104.220 | −98.921 | −5.299 |  |
| O 16 | 4.85 | −123.152 | −117.919 | −5.233 |  |
| O 17 | 5.27 | −123.455 | −117.806 | −5.648 |  |
| O 18 | 5.32 | −123.355 | −118.068 | −5.287 |  |
| Ta 28 | 6.79 | −100.337 | −95.160 | −5.177 |  |
| Tl 32 | 7.08 | −56.721 | −51.431 | −5.290 |  |
| O 19 | 7.31 | −122.010 | −117.675 | −4.335 |  |
| O 20 | 7.36 | −122.023 | −117.343 | −4.680 |  |

The 12 inner atoms' mean shift is −5.376 eV, with a scatter of 0.054.

So the crystal's valence top lies at 6.194 + (−5.376) = 0.818 eV on the slab's zero. The ionisation energy is 6.462 − (0.818) = 5.644 eV. The electron affinity is that less the gap, 5.644 − 0.909 = 4.735 eV.

To test the mesh, the slab's starting geometry is run on 7×3×1 and on 10×5×1. The cores' potentials and the planar averages, on each in turn:

```
 average (electrostatic) potential at core
       1-122.0217       2-122.0939       3-123.3616       4-123.4754       5-123.2229
       6-123.2651       7-123.0993       8-123.5478       9-123.0847      10-122.7719
      11-122.7721      12-123.0858      13-123.5489      14-123.1053      15-123.2637
      16-123.2149      17-123.4641      18-123.3588      19-122.0918      20-122.0139
      21-104.2667      22-104.4339      23-104.4313      24-104.2664      25-100.4356
      26-100.5805      27-100.5812      28-100.4311      29 -56.7712      30 -56.8713
      31 -56.8714      32 -56.7599

−13.47 6.506; −11.97 6.511; −10.47 6.517; −8.97 6.337; −7.47 −10.250; −5.97 1.098; −4.47 −9.310; −2.97 −4.538; −1.47 −10.269; 0.03 3.195; 1.53 −9.638; 3.03 −4.786; 4.53 −8.920; 6.03 0.741; 7.53 −9.242; 9.03 6.373; 10.53 6.523; 12.03 6.515; 13.53 6.508

 average (electrostatic) potential at core
       1-122.0232       2-122.0954       3-123.3622       4-123.4759       5-123.2242
       6-123.2669       7-123.0997       8-123.5484       9-123.0838      10-122.7714
      11-122.7715      12-123.0848      13-123.5491      14-123.1052      15-123.2652
      16-123.2158      17-123.4641      18-123.3588      19-122.0927      20-122.0148
      21-104.2660      22-104.4338      23-104.4309      24-104.2654      25-100.4366
      26-100.5802      27-100.5807      28-100.4315      29 -56.7703      30 -56.8715
      31 -56.8714      32 -56.7583

−13.47 6.507; −11.97 6.511; −10.47 6.517; −8.97 6.336; −7.47 −10.251; −5.97 1.098; −4.47 −9.310; −2.97 −4.538; −1.47 −10.269; 0.03 3.196; 1.53 −9.638; 3.03 −4.786; 4.53 −8.920; 6.03 0.741; 7.53 −9.242; 9.03 6.373; 10.53 6.523; 12.03 6.515; 13.53 6.508
```

The vacuum level less the inner cores' mean is 6.507 − (−108.327) = 114.834 eV on the first, and 6.508 − (−108.326) = 114.834 on the second.

At each point of the relaxation the driver returned the mean vacuum level and the held cores' mean potential, in eV.

| Point | Vacuum | Cores | Difference |
| --- | --- | --- | --- |
| 1 | 6.507 | −108.327 | 114.834 |
| 2 | 6.441 | −108.260 | 114.701 |
| 3 | 6.462 | −108.289 | 114.751 |

For both energies the error in eV is 0.054 for the inner cores' scatter, 0.050 for the last step of the relaxation and 0.000 for the mesh, which combine as √(0.054² + 0.050² + 0.000²) = 0.074. The slab's highest filled level lies 0.10 eV below the crystal's valence top. Within the atoms' spheres it is 38% O p, 32% Tl s and 25% Ru d, with 15% on the 38% of the atoms that lie within 2.5 Å of the outermost. The slab's lowest empty level lies 0.06 eV below the crystal's conduction bottom. Within the atoms' spheres it is 83% Ru d and 12% O p, with 3% on the 38% of the atoms that lie within 2.5 Å of the outermost.

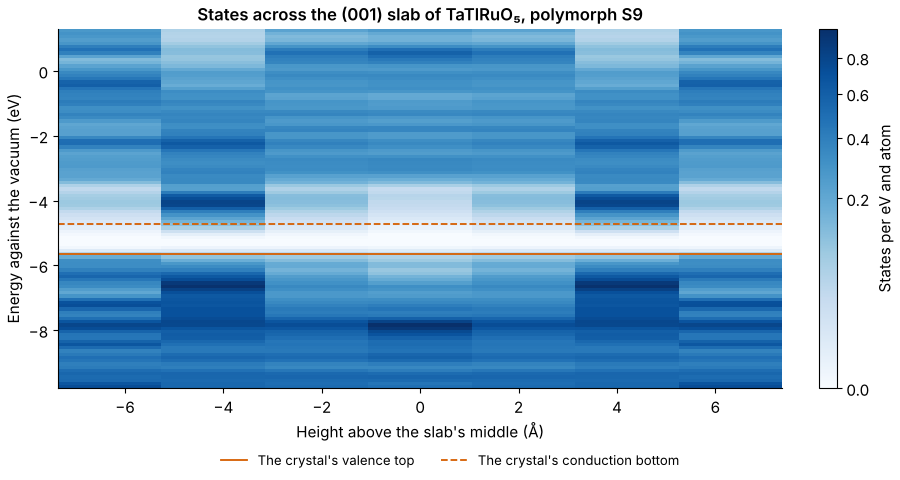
The density of states in slices across the (001) slab in r²SCAN+rVV10+U, counting only what lies within the atoms' spheres, with each atom shared between its two nearest slices. It comes from a 7×3×1 mesh with each level broadened by a Gaussian of 0.1 eV, so edges are blurred and a wide band can show false dips. The colour scale is stretched at its low end, so that faint states show.

These are the states per eV and atom near the edges, by slices of height in Å, for the upper half of the slab. Energies are in eV from the crystal's valence top.

| Energy | −1.1 to 1.1 | 1.1 to 3.2 | 3.2 to 5.3 | 5.3 to 7.4 |
| --- | --- | --- | --- | --- |
| −2.50 | 0.686 | 0.544 | 0.623 | 0.448 |
| −2.30 | 0.908 | 0.666 | 0.671 | 0.723 |
| −2.10 | 0.819 | 0.673 | 0.788 | 0.688 |
| −1.90 | 0.433 | 0.442 | 0.703 | 0.385 |
| −1.70 | 0.456 | 0.429 | 0.700 | 0.536 |
| −1.50 | 0.353 | 0.350 | 0.683 | 0.710 |
| −1.30 | 0.259 | 0.270 | 0.643 | 0.298 |
| −1.10 | 0.295 | 0.318 | 0.836 | 0.245 |
| −0.90 | 0.241 | 0.308 | 0.903 | 0.354 |
| −0.70 | 0.157 | 0.251 | 0.645 | 0.548 |
| −0.50 | 0.092 | 0.156 | 0.400 | 0.398 |
| −0.30 | 0.129 | 0.186 | 0.278 | 0.325 |
| −0.10 | 0.060 | 0.085 | 0.104 | 0.196 |
| 0.10 | 0.006 | 0.008 | 0.008 | 0.007 |
| 0.30 | 0.000 | 0.000 | 0.000 | 0.000 |
| 0.50 | 0.000 | 0.000 | 0.000 | 0.000 |
| 0.70 | 0.000 | 0.002 | 0.020 | 0.001 |
| 0.90 | 0.002 | 0.012 | 0.112 | 0.005 |
| 1.10 | 0.008 | 0.027 | 0.216 | 0.014 |
| 1.30 | 0.020 | 0.057 | 0.399 | 0.034 |
| 1.50 | 0.033 | 0.111 | 0.788 | 0.084 |
| 1.70 | 0.045 | 0.126 | 0.740 | 0.080 |
| 1.90 | 0.037 | 0.086 | 0.425 | 0.051 |
| 2.10 | 0.067 | 0.089 | 0.236 | 0.059 |
| 2.30 | 0.176 | 0.192 | 0.350 | 0.189 |
| 2.50 | 0.313 | 0.305 | 0.385 | 0.226 |
| 2.70 | 0.342 | 0.326 | 0.340 | 0.260 |
| 2.90 | 0.356 | 0.343 | 0.334 | 0.251 |
| 3.10 | 0.249 | 0.264 | 0.384 | 0.223 |
| 3.30 | 0.318 | 0.351 | 0.577 | 0.375 |

## The (100) face

The slab has 64 atoms in 2 repeats of the crystal, and as cut is 14.2 Å thick. No thicker one was run in DFT.

This is VASP's electrostatic energy of an electron, averaged over planes, on the slab's own zero. Each pair is a height above the slab's middle in Å and the energy in eV.

```
−14.07 5.926; −13.57 5.925; −13.07 5.925; −12.57 5.925; −12.07 5.924; −11.57 5.924; −11.07 5.924; −10.57 5.923; −10.07 5.923; −9.57 5.921; −9.07 5.914; −8.57 5.871; −8.07 5.633; −7.57 4.221; −7.07 −1.154; −6.57 −4.620; −6.07 −9.263; −5.57 −4.831; −5.07 −6.290; −4.57 −8.157; −4.07 −4.025; −3.57 −5.785; −3.07 −3.895; −2.57 −8.715; −2.07 −5.178; −1.57 −4.773; −1.07 −8.771; −0.57 −4.327; −0.07 −6.187; 0.43 −4.315; 0.93 −7.860; 1.43 −6.404; 1.93 −4.029; 2.43 −8.773; 2.93 −4.920; 3.43 −5.120; 3.93 −4.644; 4.43 −6.479; 4.93 −7.947; 5.43 −4.260; 5.93 −8.485; 6.43 −6.437; 6.93 −2.314; 7.43 2.930; 7.93 5.440; 8.43 5.838; 8.93 5.907; 9.43 5.920; 9.93 5.923; 10.43 5.923; 10.93 5.923; 11.43 5.924; 11.93 5.924; 12.43 5.925; 12.93 5.925; 13.43 5.925; 13.93 5.925
```

The vacuum level, read 1.5 Å from the cell's edge, is 5.925 eV. It changes by 0.000 eV over the next 0.7 Å inward.

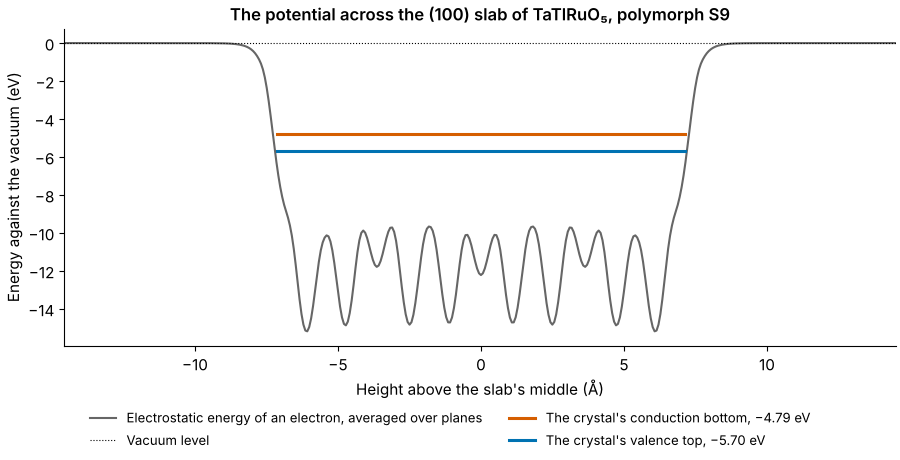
The potential across the (100) slab in r²SCAN+rVV10+U, with the crystal's band edges placed on it.

VASP printed the potential at each atom's core, and the levels at the k-points of the slab's highest filled one and its lowest empty one:

```
 average (electrostatic) potential at core
       1-123.9790       2-123.6116       3-124.1054       4-123.5557       5-122.9838
       6-124.5148       7-123.5674       8-123.9374       9-123.6283      10-123.9156
      11-123.5139      12-123.8174      13-124.0856      14-123.3283      15-123.5169
      16-124.1080      17-123.3590      18-123.9887      19-123.7296      20-123.6669
      21-123.6669      22-123.7296      23-123.9887      24-123.3590      25-124.1080
      26-123.5169      27-123.3283      28-124.0856      29-123.8174      30-123.5139
      31-123.9156      32-123.6283      33-123.9373      34-123.5674      35-124.5148
      36-122.9838      37-123.5557      38-124.1054      39-123.6116      40-123.9790
      41-104.9919      42-104.4711      43-105.0152      44-104.8060      45-104.8060
      46-105.0152      47-104.4711      48-104.9919      49-101.3068      50-101.2253
      51-101.0926      52-101.1466      53-101.1466      54-101.0926      55-101.2253
      56-101.3068      57 -57.5684      58 -57.8740      59 -57.4213      60 -57.5338
      61 -57.5338      62 -57.4213      63 -57.8740      64 -57.5684

 spin component 1
 k-point     4 :       0.4286    0.0000    0.0000
  band No.  band energies     occupation 
    294      -0.0632      1.00000
    295       0.2490      1.00000
    296       0.3039      1.00000
    297       1.0887      0.00000
    298       1.0932      0.00000
    299       1.4187      0.00000

 spin component 2
 k-point     4 :       0.4286    0.0000    0.0000
  band No.  band energies     occupation 
    294      -0.0890      1.00000
    295      -0.0415      1.00000
    296       0.1777      1.00000
    297       0.8769      0.00000
    298       0.8800      0.00000
    299       1.7934      0.00000
```

The potential at each atom's core, in eV, is compared with that at the same site of the crystal. The atoms marked as inner give the shift between the two zeros, and the others show how far the face's influence reaches.

| Atom | Height (Å) | In the slab | In the crystal | Shift | Inner |
| --- | --- | --- | --- | --- | --- |
| O 2 | −7.09 | −123.612 | −117.806 | −5.805 |  |
| O 1 | −6.99 | −123.979 | −117.675 | −6.304 |  |
| Ru 41 | −6.44 | −104.992 | −98.921 | −6.070 |  |
| Tl 57 | −6.25 | −57.568 | −51.431 | −6.137 |  |
| O 3 | −6.16 | −124.105 | −118.068 | −6.038 |  |
| O 4 | −6.15 | −123.556 | −117.343 | −6.213 |  |
| Ta 49 | −5.97 | −101.307 | −95.160 | −6.147 |  |
| O 5 | −5.96 | −122.984 | −117.919 | −5.065 |  |
| Tl 58 | −4.92 | −57.874 | −51.431 | −6.443 |  |
| Ta 50 | −4.83 | −101.225 | −95.160 | −6.066 |  |
| O 8 | −4.78 | −123.937 | −118.068 | −5.870 |  |
| O 6 | −4.78 | −124.515 | −117.919 | −6.596 |  |
| O 7 | −4.68 | −123.567 | −117.343 | −6.225 |  |
| Ru 42 | −4.27 | −104.471 | −98.921 | −5.550 |  |
| O 10 | −3.75 | −123.916 | −117.675 | −6.241 |  |
| O 9 | −3.74 | −123.628 | −117.806 | −5.822 |  |
| O 11 | −3.53 | −123.514 | −117.675 | −5.839 |  |
| O 12 | −3.50 | −123.817 | −117.806 | −6.011 |  |
| Ru 43 | −2.96 | −105.015 | −98.921 | −6.094 |  |
| O 13 | −2.52 | −124.086 | −118.068 | −6.018 | yes |
| O 14 | −2.50 | −123.328 | −117.343 | −5.986 | yes |
| Tl 59 | −2.42 | −57.421 | −51.431 | −5.990 | yes |
| Ta 51 | −2.42 | −101.093 | −95.160 | −5.933 | yes |
| O 15 | −2.41 | −123.517 | −117.919 | −5.598 | yes |
| O 16 | −1.20 | −124.108 | −117.919 | −6.189 | yes |
| Ta 52 | −1.19 | −101.147 | −95.160 | −5.987 | yes |
| Tl 60 | −1.19 | −57.534 | −51.431 | −6.103 | yes |
| O 17 | −1.11 | −123.359 | −117.343 | −6.016 | yes |
| O 18 | −1.09 | −123.989 | −118.068 | −5.921 | yes |
| Ru 44 | −0.62 | −104.806 | −98.921 | −5.885 | yes |
| O 19 | −0.13 | −123.730 | −117.806 | −5.923 | yes |
| O 20 | −0.10 | −123.667 | −117.675 | −5.992 | yes |
| O 21 | 0.10 | −123.667 | −117.675 | −5.992 | yes |
| O 22 | 0.13 | −123.730 | −117.806 | −5.923 | yes |
| Ru 45 | 0.62 | −104.806 | −98.921 | −5.885 | yes |
| O 23 | 1.09 | −123.989 | −118.068 | −5.921 | yes |
| O 24 | 1.11 | −123.359 | −117.343 | −6.016 | yes |
| Tl 61 | 1.19 | −57.534 | −51.431 | −6.103 | yes |
| Ta 53 | 1.19 | −101.147 | −95.160 | −5.987 | yes |
| O 25 | 1.20 | −124.108 | −117.919 | −6.189 | yes |
| O 26 | 2.41 | −123.517 | −117.919 | −5.598 | yes |
| Ta 54 | 2.42 | −101.093 | −95.160 | −5.933 | yes |
| Tl 62 | 2.42 | −57.421 | −51.431 | −5.990 | yes |
| O 27 | 2.50 | −123.328 | −117.343 | −5.986 | yes |
| O 28 | 2.52 | −124.086 | −118.068 | −6.018 | yes |
| Ru 46 | 2.96 | −105.015 | −98.921 | −6.094 |  |
| O 29 | 3.50 | −123.817 | −117.806 | −6.011 |  |
| O 30 | 3.53 | −123.514 | −117.675 | −5.839 |  |
| O 32 | 3.74 | −123.628 | −117.806 | −5.822 |  |
| O 31 | 3.75 | −123.916 | −117.675 | −6.241 |  |
| Ru 47 | 4.27 | −104.471 | −98.921 | −5.550 |  |
| O 34 | 4.68 | −123.567 | −117.343 | −6.225 |  |
| O 35 | 4.78 | −124.515 | −117.919 | −6.596 |  |
| O 33 | 4.78 | −123.937 | −118.068 | −5.870 |  |
| Ta 55 | 4.83 | −101.225 | −95.160 | −6.066 |  |
| Tl 63 | 4.92 | −57.874 | −51.431 | −6.443 |  |
| O 36 | 5.96 | −122.984 | −117.919 | −5.065 |  |
| Ta 56 | 5.97 | −101.307 | −95.160 | −6.147 |  |
| O 37 | 6.15 | −123.556 | −117.343 | −6.213 |  |
| O 38 | 6.16 | −124.105 | −118.068 | −6.038 |  |
| Tl 64 | 6.25 | −57.568 | −51.431 | −6.137 |  |
| Ru 48 | 6.44 | −104.992 | −98.921 | −6.070 |  |
| O 40 | 6.99 | −123.979 | −117.675 | −6.304 |  |
| O 39 | 7.09 | −123.612 | −117.806 | −5.805 |  |

The 26 inner atoms' mean shift is −5.965 eV, with a scatter of 0.131.

So the crystal's valence top lies at 6.194 + (−5.965) = 0.229 eV on the slab's zero. The ionisation energy is 5.925 − (0.229) = 5.696 eV. The electron affinity is that less the gap, 5.696 − 0.909 = 4.787 eV.

At each point of the relaxation the driver returned the mean vacuum level and the held cores' mean potential, in eV.

| Point | Vacuum | Cores | Difference |
| --- | --- | --- | --- |
| 1 | 5.927 | −108.610 | 114.537 |
| 2 | 5.930 | −108.601 | 114.531 |
| 3 | 5.904 | −108.561 | 114.465 |
| 4 | 5.925 | −108.599 | 114.524 |

For both energies the error in eV is 0.131 for the inner cores' scatter, 0.059 for the last step of the relaxation and 0.000 for the mesh, which combine as √(0.131² + 0.059² + 0.000²) = 0.144, with the mesh's taken from (001). The slab's highest filled level lies 0.07 eV above the crystal's valence top. Within the atoms' spheres it is 38% O p, 30% Ru d and 24% Tl s, with 40% on the 41% of the atoms that lie within 2.5 Å of the outermost. The slab's lowest empty level lies 0.26 eV below the crystal's conduction bottom. Within the atoms' spheres it is 78% Ru d and 15% O p, with 27% on the 41% of the atoms that lie within 2.5 Å of the outermost.

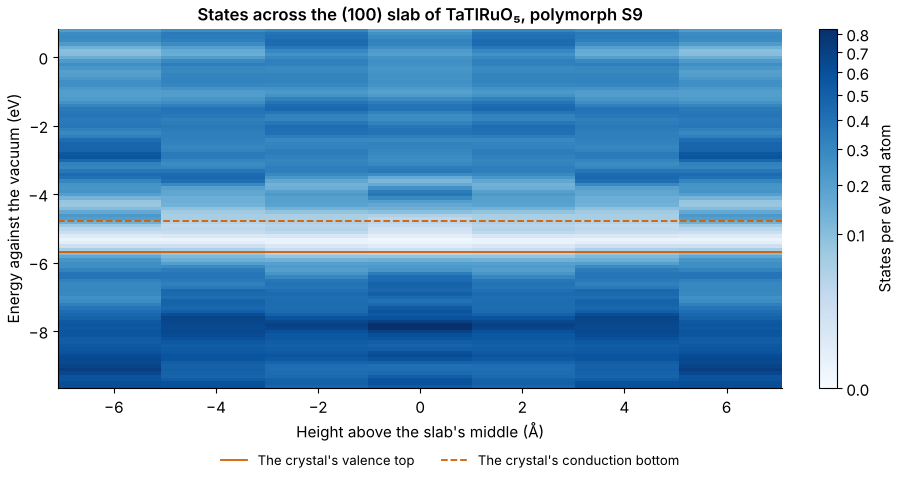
The density of states in slices across the (100) slab in r²SCAN+rVV10+U, counting only what lies within the atoms' spheres, with each atom shared between its two nearest slices. It comes from a 7×2×1 mesh with each level broadened by a Gaussian of 0.1 eV, so edges are blurred and a wide band can show false dips. The colour scale is stretched at its low end, so that faint states show.

These are the states per eV and atom near the edges, by slices of height in Å, for the upper half of the slab. Energies are in eV from the crystal's valence top.

| Energy | −1.0 to 1.0 | 1.0 to 3.0 | 3.0 to 5.1 | 5.1 to 7.1 |
| --- | --- | --- | --- | --- |
| −2.33 | 0.690 | 0.593 | 0.652 | 0.564 |
| −2.13 | 0.829 | 0.699 | 0.649 | 0.554 |
| −1.93 | 0.581 | 0.578 | 0.678 | 0.487 |
| −1.73 | 0.580 | 0.432 | 0.507 | 0.422 |
| −1.53 | 0.443 | 0.428 | 0.480 | 0.330 |
| −1.33 | 0.444 | 0.419 | 0.418 | 0.256 |
| −1.13 | 0.454 | 0.412 | 0.456 | 0.307 |
| −0.93 | 0.482 | 0.397 | 0.334 | 0.302 |
| −0.73 | 0.424 | 0.306 | 0.379 | 0.385 |
| −0.53 | 0.237 | 0.204 | 0.350 | 0.317 |
| −0.33 | 0.203 | 0.195 | 0.202 | 0.265 |
| −0.13 | 0.086 | 0.085 | 0.113 | 0.174 |
| 0.07 | 0.017 | 0.022 | 0.052 | 0.055 |
| 0.27 | 0.001 | 0.001 | 0.003 | 0.003 |
| 0.47 | 0.003 | 0.009 | 0.007 | 0.005 |
| 0.67 | 0.016 | 0.044 | 0.034 | 0.036 |
| 0.87 | 0.036 | 0.052 | 0.045 | 0.140 |
| 1.07 | 0.050 | 0.055 | 0.060 | 0.227 |
| 1.27 | 0.139 | 0.136 | 0.093 | 0.102 |
| 1.47 | 0.205 | 0.197 | 0.142 | 0.082 |
| 1.67 | 0.372 | 0.223 | 0.171 | 0.203 |
| 1.87 | 0.256 | 0.146 | 0.194 | 0.237 |
| 2.07 | 0.119 | 0.169 | 0.413 | 0.307 |
| 2.27 | 0.279 | 0.298 | 0.440 | 0.434 |
| 2.47 | 0.348 | 0.342 | 0.305 | 0.311 |
| 2.67 | 0.271 | 0.307 | 0.311 | 0.453 |
| 2.87 | 0.296 | 0.351 | 0.361 | 0.547 |
| 3.07 | 0.317 | 0.324 | 0.305 | 0.466 |
| 3.27 | 0.297 | 0.297 | 0.326 | 0.421 |

## The (101) face

The slab has 64 atoms in 2 repeats of the crystal, and as cut is 14.9 Å thick. No thicker one was run in DFT.

This is VASP's electrostatic energy of an electron, averaged over planes, on the slab's own zero. Each pair is a height above the slab's middle in Å and the energy in eV.

```
−14.39 5.400; −13.89 5.399; −13.39 5.397; −12.89 5.396; −12.39 5.394; −11.89 5.393; −11.39 5.391; −10.89 5.389; −10.39 5.387; −9.89 5.384; −9.39 5.378; −8.89 5.355; −8.39 5.249; −7.89 4.687; −7.39 1.962; −6.89 −0.910; −6.39 −1.472; −5.89 −2.229; −5.39 −1.953; −4.89 −3.091; −4.39 −7.687; −3.89 −11.097; −3.39 −9.957; −2.89 −11.644; −2.39 −8.551; −1.89 −4.854; −1.39 −3.619; −0.89 −4.740; −0.39 −5.998; 0.11 −5.684; 0.61 −5.799; 1.11 −4.057; 1.61 −3.826; 2.11 −6.565; 2.61 −10.429; 3.11 −10.973; 3.61 −10.462; 4.11 −10.156; 4.61 −5.274; 5.11 −2.064; 5.61 −2.171; 6.11 −1.924; 6.61 −1.096; 7.11 −0.113; 7.61 3.628; 8.11 5.078; 8.61 5.339; 9.11 5.389; 9.61 5.399; 10.11 5.401; 10.61 5.402; 11.11 5.402; 11.61 5.403; 12.11 5.403; 12.61 5.403; 13.11 5.402; 13.61 5.402; 14.11 5.402; 14.61 5.401
```

The vacuum level, read 1.5 Å from the cell's edge, is 5.400 eV. It changes by 0.005 eV over the next 0.7 Å inward.

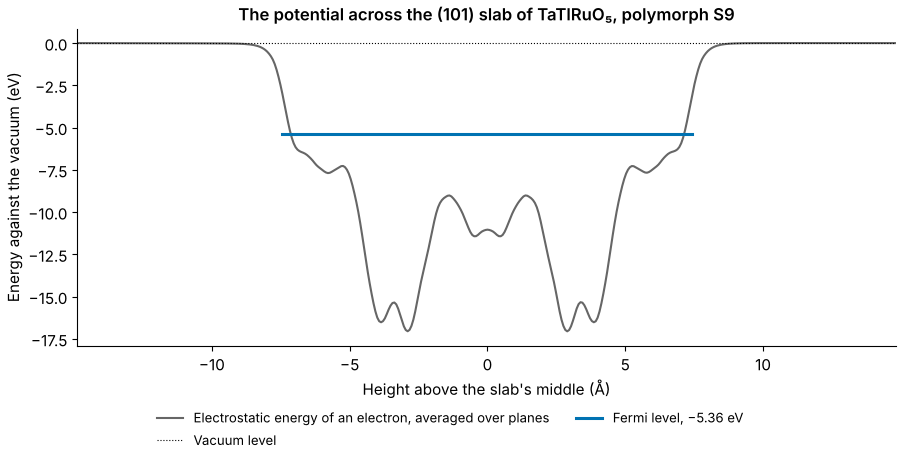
The potential across the (101) slab in r²SCAN+rVV10+U, with its Fermi level.

```
 E-fermi :   0.0415     XC(G=0):  -6.1089     alpha+bet : -5.7747
```

The slab's Fermi level is 0.041 eV, so its work function is 5.36 eV. The crystal has a gap and this slab has none, so the face's own states hold the Fermi level, and it gives no band edges.

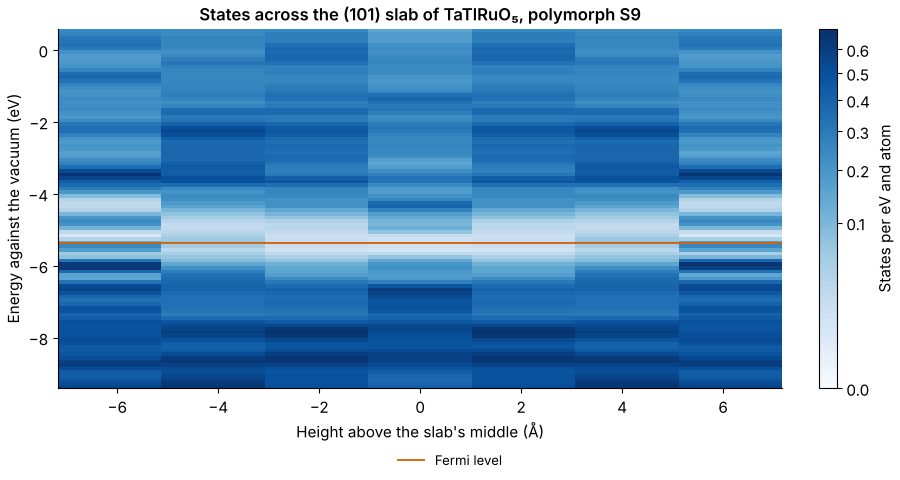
The density of states in slices across the (101) slab in r²SCAN+rVV10+U, counting only what lies within the atoms' spheres, with each atom shared between its two nearest slices. It comes from a 7×2×1 mesh with each level broadened by a Gaussian of 0.1 eV, so edges are blurred and a wide band can show false dips. The colour scale is stretched at its low end, so that faint states show.

## The alignment

| Face | Ionisation energy, r²SCAN+rVV10+U (eV) | Electron affinity (eV) |
| --- | --- | --- |
| (001) | 5.64 | 4.74 |
| (100) | 5.70 | 4.79 |

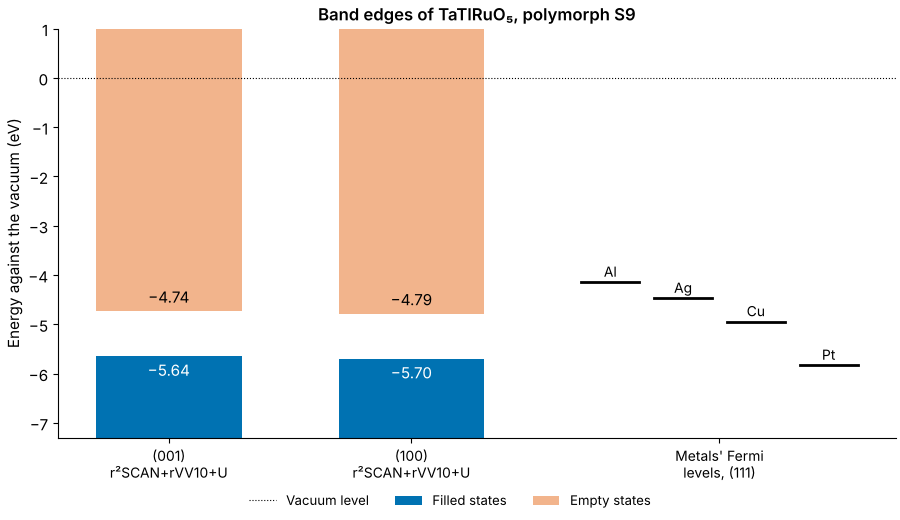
The band edges against the vacuum, face by face, beside the Fermi levels of metals as calculated in r²SCAN+rVV10.

In r²SCAN+rVV10+U the (001) slab has no state as much as 0.15 eV inside the crystal's gap, on its k-mesh.

By the Schottky–Mott rule a metal of work function Φ has a barrier of Φ less the affinity for electrons, and of the ionisation energy less Φ for holes. A negative barrier means that carriers spill in. Real interfaces have states of their own, which draw the barriers toward a common value. The metals' work functions come from (111) slabs, calculated in r²SCAN+rVV10 by the same method. For each, the Fermi level and the planar average were:

```
Al, 9 layers, 20×20×1 mesh

 E-fermi :   4.0038     XC(G=0):  -7.6679     alpha+bet : -9.9940

−14.64 8.146; −13.14 8.146; −11.64 8.032; −10.14 3.371; −8.64 −3.695; −7.14 −11.490; −5.64 3.044; −4.14 −6.661; −2.64 −9.401; −1.14 3.188; 0.36 −9.142; 1.86 −6.858; 3.36 3.047; 4.86 −11.383; 6.36 −4.547; 7.86 2.814; 9.36 −13.411; 10.86 7.278; 12.36 8.130; 13.86 8.147; 15.36 8.145
```

So Al has 8.146 − (4.004) = 4.14 eV.

```
Ag, 9 layers, 20×20×1 mesh

 E-fermi :   3.0705     XC(G=0):  -8.9833     alpha+bet : -6.3007

−15.12 7.538; −13.62 7.537; −12.12 7.489; −10.62 5.384; −9.12 −10.134; −7.62 −4.396; −6.12 2.654; −4.62 −13.264; −3.12 0.235; −1.62 −0.237; −0.12 −13.071; 1.38 2.918; 2.88 −5.026; 4.38 −9.917; 5.88 3.656; 7.38 −9.875; 8.88 −4.741; 10.38 3.585; 11.88 7.450; 13.38 7.536; 14.88 7.538
```

So Ag has 7.538 − (3.070) = 4.47 eV.

```
Cu, 10 layers, 22×22×1 mesh

 E-fermi :   1.7365     XC(G=0):  -9.4817     alpha+bet : -7.3724

−14.81 6.679; −13.31 6.674; −11.81 6.627; −10.31 4.255; −8.81 −5.879; −7.31 −8.695; −5.81 −1.137; −4.31 0.255; −2.81 −7.567; −1.31 −7.301; 0.19 0.661; 1.69 −1.623; 3.19 −9.003; 4.69 −5.147; 6.19 1.355; 7.69 −3.765; 9.19 −9.046; 10.69 5.743; 12.19 6.656; 13.69 6.675; 15.19 6.680
```

So Cu has 6.679 − (1.736) = 4.94 eV.

```
Pt, 9 layers, 20×20×1 mesh

 E-fermi :   4.3449     XC(G=0): -10.1580     alpha+bet : -9.2344

−14.69 10.172; −13.19 10.170; −11.69 10.127; −10.19 6.765; −8.69 −10.223; −7.19 −10.721; −5.69 3.965; −4.19 −12.144; −2.69 −10.215; −1.19 3.995; 0.31 −12.902; 1.81 −9.117; 3.31 3.831; 4.81 −13.684; 6.31 −8.427; 7.81 4.113; 9.31 −14.334; 10.81 9.616; 12.31 10.164; 13.81 10.171; 15.31 10.172
```

So Pt has 10.172 − (4.345) = 5.83 eV.

The barriers are those on (001) in r²SCAN+rVV10+U, whose ionisation energy is 5.64 eV and affinity 4.74 eV. Another face's differ as its edges do.

| Metal | Φ on (111) (eV) | Barrier for electrons (eV) | Barrier for holes (eV) |
| --- | --- | --- | --- |
| Al | 4.14 | −0.59 | 1.50 |
| Ag | 4.47 | −0.27 | 1.18 |
| Cu | 4.94 | 0.21 | 0.70 |
| Pt | 5.83 | 1.09 | −0.18 |

## Wall times

VASP, r²SCAN+rVV10+U: the crystal of 32 atoms on a 5×3×1 mesh took 9 minutes on a machine with 16 CPU cores.

## Result

On (001), the lowest of the faces that give band edges in DFT, the ionisation energy is 5.64 ± 0.07 eV and the electron affinity 4.74 ± 0.07 eV in r²SCAN+rVV10+U, with a gap of 0.91 eV. The error in eV is 0.054 for the inner cores' scatter, 0.050 for the last step of the relaxation and 0.000 for the mesh, which combine as √(0.054² + 0.050² + 0.000²) = 0.074, and leaves out the functional's own. In r²SCAN+rVV10+U they are 5.70 and 4.79 eV on (100).

By the Schottky–Mott rule, which ignores the interface's own states, the barrier for electrons from Al is none, and that for holes from Pt is none. Water's redox levels weren't simulated, so nothing is claimed about splitting it.

## Limits

The faces are clean and in vacuum. Water, adsorbates or another termination add dipoles, which would move these levels. Spin–orbit coupling is left out, and would move an edge that lies on a heavy element. An edge that lies in a shell with a U moves with that U, whose own error isn't in the bar, and multiplets are left out. (101) gives no band edges, since its slab has no gap, so the face's own states set the potential inside it. There is no hybrid correction, since the slab has no gap in one of the two functionals.

Further known sources of error: the slab's atoms that were held still.
